# The gap against temperature: K3TaNbRuO9, polymorph F1

The nominal charges in K3TaNbRuO9 are K +1, Ta +5, Nb +5, Ru +5 and O -2.

## The gap against temperature of K3TaNbRuO9 in polymorph F1

Structure: S67 (P1), 60 atoms, which stands for 50% of the polymorph's weight at 300 K; these results are for that ordering alone
Spins: collinear, with opposed sublattices (Ru↑, Ru↓, Ru↓, Ru↑), held fully ordered at every temperature; U − J: Ru 1.8 eV, from the calculation of the Hubbard U

Atoms move even at 0 K, and that moves the band edges. The shift is found here by freezing the motion. In a supercell every phonon is given its root mean square amplitude at a temperature, with a random sign, and DFT gives the levels of that one arrangement. Each pattern of signs is calculated forward and reversed, which cancels every term that is odd in the displacements, and several patterns show how much is left of the cross terms between modes. The same signs serve at every temperature. Freezing the atoms is sound between levels that lie far more than a phonon's energy apart, and is rough for closer ones.

The levels are from VASP with r²SCAN+rVV10+U at a cutoff of 500 eV. The density is summed at the one wave vector (¼, ¼, ¼) of the supercell, which can split degenerate levels a little, and the wave vectors of the band edges are added with no weight. The weighted point alone sets the Fermi level, so the occupations that VASP prints at the others mean nothing, and the edges are found by counting bands. Only differences from the same supercell at rest are used. A single edge's shift is measured from the cell's mean electrostatic potential, and only the gap's is free of that reference.

### The magnetic state

The crystal's own cell was first run in r²SCAN+rVV10+U with its moment free, at 600 eV and on a 3×3×3 mesh. VASP's last line, and its levels at the edges, were:

```
   1 F= -.85029707E+03 E0= -.85029707E+03  d E =-.205867E-66  mag=     0.0000
 spin component 1
 k-point     6 :       0.0000    0.0000    0.3333
  band No.  band energies     occupation
    245       4.6722      1.00000
    246       4.9473      1.00000
    247       6.3686      0.00000
    248       6.5434      0.00000
 spin component 2
 k-point     1 :       0.0000    0.0000    0.0000
  band No.  band energies     occupation
    245       4.6909      1.00000
    246       4.7333      1.00000
    247       6.3217      0.00000
    248       6.5209      0.00000
```

The moments within the atoms' spheres, in μB, are +1.45 on Ru, −1.43 on Ru, −1.48 on Ru and +1.46 on Ru, and the gap is 1.374 eV. Every supercell is held at this cell's net moment, 0 μB for each cell in it, and takes these edges' wave vectors. The supercells' energies can't be compared with this one, as their cutoff and wave vectors differ.

### The supercells and their phonons

A displaced supercell samples only the phonons whose waves fit it, so it should be wide in every direction. Among the multiples of the cell of its size, the roundest was taken. There is no smaller one to check it against.

| Supercell | Atoms | Rows, in the cell's vectors | Lengths (Å) | Volume (Å³) |
| --- | --- | --- | --- | --- |
| Main | 60 | 1 0 0; 0 1 0; 0 0 1 | 8.83, 8.85, 11.17 | 741 |

The phonons come from PET-MAD, a potential learned from r²SCAN, which is the one meant here unless another is named, by displacements of 0.02 Å at DFT's lattice. Its atoms were first relaxed, and moved by at most 0.103 Å. The modes are then laid on DFT's own positions. All of that took 117 s of wall time on 16 virtual x86-64 CPUs (AMD EPYC), loading included. The main supercell has 177 modes besides the translations, all real. Their frequencies in THz are:

```
2.20 2.32 2.63 2.71 2.84 3.35 3.48 3.61 3.67 3.80 4.01 4.39 4.41 4.47 4.52 4.54
4.63 4.71 4.84 4.87 4.89 4.94 4.99 5.01 5.05 5.05 5.10 5.11 5.13 5.16 5.23 5.27
5.29 5.29 5.33 5.38 5.39 5.43 5.54 5.57 5.61 5.65 5.73 5.80 5.83 5.86 5.95 5.99
6.01 6.19 6.21 6.25 6.27 6.28 6.32 6.35 6.38 6.40 6.43 6.55 6.59 6.62 6.63 6.66
6.71 6.75 6.80 6.82 6.86 6.89 6.96 7.07 7.08 7.16 7.24 7.32 7.36 7.44 7.54 7.67
7.72 7.77 7.93 7.96 8.01 8.08 8.14 8.16 8.32 8.48 8.57 8.64 8.77 8.82 8.93 9.04
9.14 9.21 9.38 9.41 9.53 9.67 9.73 9.76 9.78 9.81 9.82 9.87 9.91 10.03 10.12 10.21
10.32 10.55 10.85 10.99 11.14 11.27 11.30 11.40 11.42 11.57 11.73 11.79 11.81 12.09 12.11 12.20
12.24 12.25 12.41 12.67 12.71 12.83 12.96 13.11 13.21 13.30 13.48 13.62 13.78 13.81 13.94 13.99
14.24 14.30 14.46 14.57 14.73 14.94 15.03 15.11 15.30 15.40 15.50 15.69 15.74 15.95 15.99 16.20
16.33 16.39 16.58 16.64 16.80 17.09 17.31 17.58 17.80 22.62 23.11 23.53 24.18 24.74 25.65 26.09
26.57
```

A mode of angular frequency ω has the mean square amplitude σ² = (ħ/2ω) coth(ħω/2kT), in coordinates weighted by the square root of the mass. Summed over the modes, that gives each element's root mean square displacement along one axis, in pm:

| T (K) | O | K | Nb | Ru | Ta |
| --- | --- | --- | --- | --- | --- |
| 0 | 5.6 | 4.8 | 3.1 | 2.8 | 2.5 |
| 75 | 5.6 | 5.0 | 3.4 | 3.0 | 2.8 |
| 150 | 6.0 | 5.8 | 4.0 | 3.5 | 3.6 |
| 300 | 7.3 | 7.5 | 5.4 | 4.6 | 4.9 |
| 600 | 9.8 | 10.4 | 7.5 | 6.4 | 6.8 |

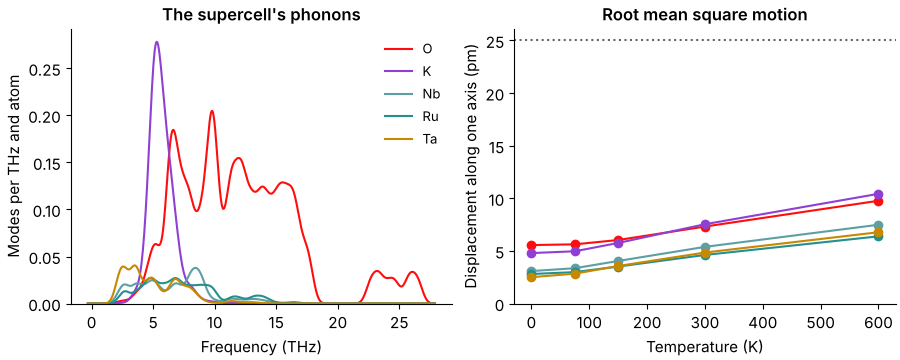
The phonons from which the supercell of 60 atoms is displaced, divided among the elements by their shares of each mode's kinetic energy (left), and each element's harmonic motion (right). Temperatures at which any element passes the dotted line aren't used.

Harmonic motion is taken as a guide only up to 25 pm, and the supercells are displaced as at 0, 300 and 600 K.

### The main supercell, of 60 atoms

At rest its 492 electrons fill 246 and 246 bands in the two spins. VASP's settings, its cycles and its levels round the gap were:

```
ENCUT = 500
EDIFF = 1.8e-05
NBANDS = 300
ISMEAR = 0
SIGMA = 0.02
ISPIN = 2
NUPDOWN = 0
LDAU = True
LDAUL = -1 -1 -1 2 -1
LDAUU = 0.0 0.0 0.0 1.8 0.0
METAGGA = R2SCAN
LUSE_VDW = True
BPARAM = 11.95
CPARAM = 0.0093
ISYM = -1
```

```
       N       E                     dE             d eps       ncg     rms          rms(c)
DAV:   1     0.941010437919E+04    0.94101E+04   -0.23026E+05  3800   0.173E+03
DAV:   2     0.723823875449E+03   -0.86863E+04   -0.85084E+04  4800   0.831E+02
DAV:   3    -0.994354719157E+03   -0.17182E+04   -0.16524E+04  6010   0.380E+02
DAV:   4    -0.118563232468E+04   -0.19128E+03   -0.18656E+03  6630   0.141E+02
DAV:   5    -0.119805958368E+04   -0.12427E+02   -0.12040E+02  6670   0.391E+01
DAV:   6    -0.119939430589E+04   -0.13347E+01   -0.12690E+01  6650   0.973E+00    0.184E+02
DAV:   7    -0.877416201840E+03    0.32198E+03   -0.13200E+02  5590   0.391E+01    0.881E+01
DAV:   8    -0.848023265976E+03    0.29393E+02   -0.13512E+02  6360   0.363E+01    0.568E+01
DAV:   9    -0.851096040143E+03   -0.30728E+01   -0.21905E+01  6470   0.145E+01    0.406E+01
DAV:  10    -0.850861384433E+03    0.23466E+00   -0.35334E+00  5660   0.920E+00    0.109E+01
DAV:  11    -0.850941318229E+03   -0.79934E-01   -0.23196E+00  6110   0.610E+00    0.715E+00
DAV:  12    -0.850826414327E+03    0.11490E+00   -0.33937E-01  5720   0.310E+00    0.402E+00
DAV:  13    -0.850860688265E+03   -0.34274E-01   -0.76072E-02  5810   0.829E-01    0.190E+00
DAV:  14    -0.850878640297E+03   -0.17952E-01   -0.16173E-02  5060   0.566E-01    0.108E+00
DAV:  15    -0.850883173944E+03   -0.45336E-02   -0.79537E-03  5660   0.277E-01    0.456E-01
DAV:  16    -0.850883238785E+03   -0.64840E-04   -0.30411E-03  6070   0.210E-01    0.323E-01
DAV:  17    -0.850883405392E+03   -0.16661E-03   -0.40468E-04  5250   0.726E-02    0.207E-01
DAV:  18    -0.850883389995E+03    0.15398E-04   -0.95929E-05  4060   0.580E-02
   1 F= -.85088339E+03 E0= -.85088339E+03  d E =-.169608E-11  mag=    -0.0000
```

```
 spin component 1
 k-point     2 :       0.0000    0.0000    0.3333
  band No.  band energies     occupation
    241       4.5000      1.00000
    242       4.5150      1.00000
    243       4.5647      1.00000
    244       4.5873      1.00000
    245       4.6775      1.00000
    246       4.9572      0.00000
    247       6.3995      0.00000
    248       6.5972      0.00000
    249       6.6078      0.00000
    250       6.7003      0.00000
    251       6.7905      0.00000
    252       6.9990      0.00000
 spin component 2
 k-point     3 :       0.0000    0.0000    0.0000
  band No.  band energies     occupation
    241       4.3571      1.00000
    242       4.3796      1.00000
    243       4.3975      1.00000
    244       4.4408      1.00000
    245       4.6910      1.00000
    246       4.7500      1.00000
    247       6.3463      0.00000
    248       6.5625      0.00000
    249       6.5865      0.00000
    250       6.6745      0.00000
    251       6.7084      0.00000
    252       7.1248      0.00000
```

In the supercell's zone the valence edge lies at (0, 0, 0.333) in spin 1, and the conduction edge at Γ in spin 2. The gap at rest is 6.3463 − 4.9572 = 1.3891 eV, the energy is −850.8834 eV, and the root mean square force 0.144 eV/Å.

Vibrations mix levels that are closer than a phonon's energy, which here reaches 110 meV. So each edge is followed as the mean of a group of levels, cut off at the widest spacing that starts within 100 meV of the edge and ends beyond 35 meV. That is one level for the valence edge, at 4.9572 eV, and one level for the conduction edge, at 6.3463 eV. Their separation at rest is 1.3891 eV, and its change is taken as the gap's shift.

#### Main supercell at 0 K

Pattern 1, forward: 18 cycles, energy −848.7687 eV, root mean square force 0.799 eV/Å.

```
 spin component 1
 k-point     2 :       0.0000    0.0000    0.3333
  band No.  band energies     occupation
    241       4.4942      1.00000
    242       4.5236      1.00000
    243       4.5867      1.00000
    244       4.6708      1.00000
    245       4.8765      1.00000
    246       4.9258      0.99999
    247       6.5235      0.00000
    248       6.7205      0.00000
    249       6.8179      0.00000
    250       6.9155      0.00000
    251       6.9713      0.00000
    252       7.2149      0.00000
 spin component 2
 k-point     3 :       0.0000    0.0000    0.0000
  band No.  band energies     occupation
    241       4.5145      1.00000
    242       4.5593      1.00000
    243       4.7121      1.00000
    244       4.7547      1.00000
    245       4.7689      1.00000
    246       5.0718      1.00000
    247       6.2309      0.00000
    248       6.3177      0.00000
    249       6.3695      0.00000
    250       6.6852      0.00000
    251       6.7524      0.00000
    252       7.0941      0.00000
```

Pattern 1, reversed: 20 cycles, energy −848.8929 eV, root mean square force 0.713 eV/Å.

```
 spin component 1
 k-point     2 :       0.0000    0.0000    0.3333
  band No.  band energies     occupation
    241       4.5282      1.00000
    242       4.5667      1.00000
    243       4.7259      1.00000
    244       4.8752      1.00000
    245       4.9163      1.00000
    246       5.1313      0.96829
    247       6.1022      0.00000
    248       6.3714      0.00000
    249       6.4405      0.00000
    250       6.7287      0.00000
    251       6.8141      0.00000
    252       7.0570      0.00000
 spin component 2
 k-point     3 :       0.0000    0.0000    0.0000
  band No.  band energies     occupation
    241       4.4263      1.00000
    242       4.4645      1.00000
    243       4.5886      1.00000
    244       4.6693      1.00000
    245       4.7812      1.00000
    246       4.8934      1.00000
    247       6.4365      0.00000
    248       6.5367      0.00000
    249       6.7312      0.00000
    250       6.8809      0.00000
    251       7.0440      0.00000
    252       7.2659      0.00000
```

Pattern 2, forward: 18 cycles, energy −848.9114 eV, root mean square force 0.713 eV/Å.

```
 spin component 1
 k-point     2 :       0.0000    0.0000    0.3333
  band No.  band energies     occupation
    241       4.5103      1.00000
    242       4.5443      1.00000
    243       4.6125      1.00000
    244       4.6328      1.00000
    245       4.6675      1.00000
    246       4.9002      0.99660
    247       6.3007      0.00000
    248       6.6521      0.00000
    249       6.6802      0.00000
    250       6.7517      0.00000
    251       6.8806      0.00000
    252       6.9950      0.00000
 spin component 2
 k-point     3 :       0.0000    0.0000    0.0000
  band No.  band energies     occupation
    241       4.4228      1.00000
    242       4.4769      1.00000
    243       4.5175      1.00000
    244       4.5656      1.00000
    245       4.6720      1.00000
    246       4.7611      1.00000
    247       6.3250      0.00000
    248       6.3745      0.00000
    249       6.6512      0.00000
    250       6.6800      0.00000
    251       6.7298      0.00000
    252       6.9767      0.00000
```

Pattern 2, reversed: 19 cycles, energy −848.8931 eV, root mean square force 0.728 eV/Å.

```
 spin component 1
 k-point     2 :       0.0000    0.0000    0.3333
  band No.  band energies     occupation
    241       4.5616      1.00000
    242       4.5871      1.00000
    243       4.7657      1.00000
    244       4.8493      1.00000
    245       4.9160      1.00000
    246       5.1058      1.00000
    247       6.5721      0.00000
    248       6.5960      0.00000
    249       6.6198      0.00000
    250       6.7373      0.00000
    251       6.8418      0.00000
    252       7.0914      0.00000
 spin component 2
 k-point     3 :       0.0000    0.0000    0.0000
  band No.  band energies     occupation
    241       4.5047      1.00000
    242       4.5410      1.00000
    243       4.5660      1.00000
    244       4.6649      1.00000
    245       4.7198      1.00000
    246       4.8838      1.00000
    247       6.4552      0.00000
    248       6.6068      0.00000
    249       6.7413      0.00000
    250       6.8457      0.00000
    251       6.9287      0.00000
    252       7.3578      0.00000
```

Pattern 3, forward: 18 cycles, energy −848.8175 eV, root mean square force 0.705 eV/Å.

```
 spin component 1
 k-point     2 :       0.0000    0.0000    0.3333
  band No.  band energies     occupation
    241       4.4473      1.00000
    242       4.4834      1.00000
    243       4.5135      1.00000
    244       4.6618      1.00000
    245       4.7003      1.00000
    246       4.9320      0.95673
    247       6.3753      0.00000
    248       6.4823      0.00000
    249       6.5208      0.00000
    250       6.5520      0.00000
    251       6.6631      0.00000
    252       6.8638      0.00000
 spin component 2
 k-point     3 :       0.0000    0.0000    0.0000
  band No.  band energies     occupation
    241       4.4234      1.00000
    242       4.4268      1.00000
    243       4.4799      1.00000
    244       4.4960      1.00000
    245       4.6460      1.00000
    246       4.7474      1.00000
    247       6.2937      0.00000
    248       6.3227      0.00000
    249       6.4367      0.00000
    250       6.6721      0.00000
    251       6.7499      0.00000
    252       7.0913      0.00000
```

Pattern 3, reversed: 18 cycles, energy −848.8529 eV, root mean square force 0.714 eV/Å.

```
 spin component 1
 k-point     2 :       0.0000    0.0000    0.3333
  band No.  band energies     occupation
    241       4.5456      1.00000
    242       4.6447      1.00000
    243       4.7322      1.00000
    244       4.8206      1.00000
    245       4.8384      1.00000
    246       5.0498      1.00000
    247       6.5096      0.00000
    248       6.5817      0.00000
    249       6.7720      0.00000
    250       6.9911      0.00000
    251       7.1131      0.00000
    252       7.1950      0.00000
 spin component 2
 k-point     3 :       0.0000    0.0000    0.0000
  band No.  band energies     occupation
    241       4.5264      1.00000
    242       4.5557      1.00000
    243       4.5881      1.00000
    244       4.7417      1.00000
    245       4.7692      1.00000
    246       4.9388      1.00000
    247       6.4051      0.00000
    248       6.4544      0.00000
    249       6.7343      0.00000
    250       6.8868      0.00000
    251       6.9386      0.00000
    252       7.2068      0.00000
```

| Pattern | Separation, forward (eV) | Reversed (eV) | Their mean (eV) | Less that at rest (meV) | Valence edge's shift (meV) | Conduction edge's shift (meV) |
| --- | --- | --- | --- | --- | --- | --- |
| 1 | 1.3051 | 1.3052 | 1.3051 | −84.0 | +71.3 | −12.6 |
| 2 | 1.4248 | 1.3494 | 1.3871 | −2.0 | +45.8 | +43.8 |
| 3 | 1.3617 | 1.3553 | 1.3585 | −30.6 | +33.7 | +3.1 |

The mean shift of the gap is −38.9 meV, with a standard error of 24.0 meV over the 3 patterns.

#### Main supercell at 300 K

Pattern 1, forward: 20 cycles, energy −847.4194 eV, root mean square force 0.961 eV/Å.

```
 spin component 1
 k-point     2 :       0.0000    0.0000    0.3333
  band No.  band energies     occupation
    241       4.5314      1.00000
    242       4.5855      1.00000
    243       4.6084      1.00000
    244       4.6996      1.00000
    245       4.9236      1.00000
    246       4.9778      1.00000
    247       6.5307      0.00000
    248       6.7017      0.00000
    249       6.8277      0.00000
    250       7.0303      0.00000
    251       7.0887      0.00000
    252       7.2856      0.00000
 spin component 2
 k-point     3 :       0.0000    0.0000    0.0000
  band No.  band energies     occupation
    241       4.5773      1.00000
    242       4.6094      1.00000
    243       4.8118      1.00000
    244       4.8917      1.00000
    245       4.9213      1.00000
    246       5.1837      1.00000
    247       6.2057      0.00000
    248       6.2952      0.00000
    249       6.3432      0.00000
    250       6.6905      0.00000
    251       6.8039      0.00000
    252       7.0888      0.00000
```

Pattern 1, reversed: 19 cycles, energy −847.6610 eV, root mean square force 0.834 eV/Å.

```
 spin component 1
 k-point     2 :       0.0000    0.0000    0.3333
  band No.  band energies     occupation
    241       4.5425      1.00000
    242       4.6021      1.00000
    243       4.7745      1.00000
    244       4.9480      1.00000
    245       4.9909      1.00000
    246       5.1979      0.99870
    247       6.0698      0.00000
    248       6.4170      0.00000
    249       6.5130      0.00000
    250       6.8172      0.00000
    251       6.8328      0.00000
    252       7.1343      0.00000
 spin component 2
 k-point     3 :       0.0000    0.0000    0.0000
  band No.  band energies     occupation
    241       4.4395      1.00000
    242       4.5153      1.00000
    243       4.6669      1.00000
    244       4.7645      1.00000
    245       4.8649      1.00000
    246       4.9790      1.00000
    247       6.4650      0.00000
    248       6.5803      0.00000
    249       6.7392      0.00000
    250       6.9614      0.00000
    251       7.1133      0.00000
    252       7.3124      0.00000
```

Pattern 2, forward: 20 cycles, energy −847.6609 eV, root mean square force 0.876 eV/Å.

```
 spin component 1
 k-point     2 :       0.0000    0.0000    0.3333
  band No.  band energies     occupation
    241       4.5864      1.00000
    242       4.6158      1.00000
    243       4.6416      1.00000
    244       4.6603      1.00000
    245       4.7215      1.00000
    246       4.9845      1.00000
    247       6.2909      0.00000
    248       6.6581      0.00000
    249       6.6954      0.00000
    250       6.7818      0.00000
    251       6.9320      0.00000
    252       7.0178      0.00000
 spin component 2
 k-point     3 :       0.0000    0.0000    0.0000
  band No.  band energies     occupation
    241       4.4450      1.00000
    242       4.5551      1.00000
    243       4.5735      1.00000
    244       4.6556      1.00000
    245       4.6875      1.00000
    246       4.7897      1.00000
    247       6.3739      0.00000
    248       6.4596      0.00000
    249       6.6816      0.00000
    250       6.7396      0.00000
    251       6.8631      0.00000
    252       7.0616      0.00000
```

Pattern 2, reversed: 18 cycles, energy −847.6997 eV, root mean square force 0.869 eV/Å.

```
 spin component 1
 k-point     2 :       0.0000    0.0000    0.3333
  band No.  band energies     occupation
    241       4.6075      1.00000
    242       4.6283      1.00000
    243       4.7744      1.00000
    244       4.9078      1.00000
    245       4.9420      1.00000
    246       5.0966      1.00000
    247       6.5867      0.00000
    248       6.6536      0.00000
    249       6.6780      0.00000
    250       6.7943      0.00000
    251       6.9210      0.00000
    252       7.1232      0.00000
 spin component 2
 k-point     3 :       0.0000    0.0000    0.0000
  band No.  band energies     occupation
    241       4.5614      1.00000
    242       4.6045      1.00000
    243       4.6531      1.00000
    244       4.7303      1.00000
    245       4.7604      1.00000
    246       4.9268      1.00000
    247       6.4580      0.00000
    248       6.6392      0.00000
    249       6.7793      0.00000
    250       6.8049      0.00000
    251       6.9397      0.00000
    252       7.3612      0.00000
```

Pattern 3, forward: 20 cycles, energy −847.4848 eV, root mean square force 0.888 eV/Å.

```
 spin component 1
 k-point     2 :       0.0000    0.0000    0.3333
  band No.  band energies     occupation
    241       4.4704      1.00000
    242       4.5241      1.00000
    243       4.5317      1.00000
    244       4.6845      1.00000
    245       4.7220      1.00000
    246       4.9649      0.00055
    247       6.3887      0.00000
    248       6.4860      0.00000
    249       6.5145      0.00000
    250       6.5369      0.00000
    251       6.6835      0.00000
    252       6.8644      0.00000
 spin component 2
 k-point     3 :       0.0000    0.0000    0.0000
  band No.  band energies     occupation
    241       4.4349      1.00000
    242       4.4503      1.00000
    243       4.5136      1.00000
    244       4.5366      1.00000
    245       4.6673      1.00000
    246       4.7935      1.00000
    247       6.2994      0.00000
    248       6.3350      0.00000
    249       6.4248      0.00000
    250       6.7100      0.00000
    251       6.7887      0.00000
    252       7.0988      0.00000
```

Pattern 3, reversed: 18 cycles, energy −847.6066 eV, root mean square force 0.848 eV/Å.

```
 spin component 1
 k-point     2 :       0.0000    0.0000    0.3333
  band No.  band energies     occupation
    241       4.5627      1.00000
    242       4.6816      1.00000
    243       4.7764      1.00000
    244       4.8477      1.00000
    245       4.8537      1.00000
    246       5.0500      1.00000
    247       6.5107      0.00000
    248       6.5850      0.00000
    249       6.7816      0.00000
    250       7.0976      0.00000
    251       7.1900      0.00000
    252       7.2564      0.00000
 spin component 2
 k-point     3 :       0.0000    0.0000    0.0000
  band No.  band energies     occupation
    241       4.5492      1.00000
    242       4.5879      1.00000
    243       4.7336      1.00000
    244       4.7952      1.00000
    245       4.8575      1.00000
    246       4.9899      1.00000
    247       6.3825      0.00000
    248       6.4765      0.00000
    249       6.7377      0.00000
    250       6.9039      0.00000
    251       6.9581      0.00000
    252       7.1878      0.00000
```

| Pattern | Separation, forward (eV) | Reversed (eV) | Their mean (eV) | Less that at rest (meV) | Valence edge's shift (meV) | Conduction edge's shift (meV) |
| --- | --- | --- | --- | --- | --- | --- |
| 1 | 1.2279 | 1.2671 | 1.2475 | −141.6 | +130.6 | −11.0 |
| 2 | 1.3894 | 1.3614 | 1.3754 | −13.7 | +83.3 | +69.7 |
| 3 | 1.3345 | 1.3325 | 1.3335 | −55.6 | +50.3 | −5.3 |

The mean shift of the gap is −70.3 meV, with a standard error of 37.6 meV over the 3 patterns.

#### Main supercell at 600 K

Pattern 1, forward: 19 cycles, energy −844.7345 eV, root mean square force 1.294 eV/Å.

```
 spin component 1
 k-point     2 :       0.0000    0.0000    0.3333
  band No.  band energies     occupation
    241       4.6087      1.00000
    242       4.6850      1.00000
    243       4.7274      1.00000
    244       4.7818      1.00000
    245       4.9625      1.00000
    246       5.0918      0.98320
    247       6.5391      0.00000
    248       6.7203      0.00000
    249       6.8513      0.00000
    250       7.1533      0.00000
    251       7.2596      0.00000
    252       7.3617      0.00000
 spin component 2
 k-point     3 :       0.0000    0.0000    0.0000
  band No.  band energies     occupation
    241       4.6991      1.00000
    242       4.7259      1.00000
    243       4.9027      1.00000
    244       5.1101      1.00000
    245       5.1552      1.00000
    246       5.3672      1.00000
    247       6.1859      0.00000
    248       6.2326      0.00000
    249       6.3082      0.00000
    250       6.6971      0.00000
    251       6.8791      0.00000
    252       7.0967      0.00000
```

Pattern 1, reversed: 19 cycles, energy −845.1875 eV, root mean square force 1.110 eV/Å.

```
 spin component 1
 k-point     2 :       0.0000    0.0000    0.3333
  band No.  band energies     occupation
    241       4.6103      1.00000
    242       4.6577      1.00000
    243       4.8582      1.00000
    244       5.0783      1.00000
    245       5.1349      1.00000
    246       5.3063      1.00000
    247       5.9973      0.00000
    248       6.4468      0.00000
    249       6.5915      0.00000
    250       6.8320      0.00000
    251       6.9087      0.00000
    252       7.2026      0.00000
 spin component 2
 k-point     3 :       0.0000    0.0000    0.0000
  band No.  band energies     occupation
    241       4.5533      1.00000
    242       4.6085      1.00000
    243       4.7799      1.00000
    244       4.9040      1.00000
    245       4.9586      1.00000
    246       5.1018      1.00000
    247       6.4978      0.00000
    248       6.6397      0.00000
    249       6.7547      0.00000
    250       7.0838      0.00000
    251       7.2337      0.00000
    252       7.2688      0.00000
```

Pattern 2, forward: 18 cycles, energy −845.2010 eV, root mean square force 1.175 eV/Å.

```
 spin component 1
 k-point     2 :       0.0000    0.0000    0.3333
  band No.  band energies     occupation
    241       4.6796      1.00000
    242       4.7110      1.00000
    243       4.7361      1.00000
    244       4.7493      1.00000
    245       4.8140      1.00000
    246       5.0748      1.00000
    247       6.2880      0.00000
    248       6.6878      0.00000
    249       6.7354      0.00000
    250       6.8373      0.00000
    251       7.0215      0.00000
    252       7.0650      0.00000
 spin component 2
 k-point     3 :       0.0000    0.0000    0.0000
  band No.  band energies     occupation
    241       4.5137      1.00000
    242       4.6537      1.00000
    243       4.6834      1.00000
    244       4.7188      1.00000
    245       4.8098      1.00000
    246       4.8375      1.00000
    247       6.3842      0.00000
    248       6.5250      0.00000
    249       6.7418      0.00000
    250       6.8105      0.00000
    251       7.0030      0.00000
    252       7.1411      0.00000
```

Pattern 2, reversed: 20 cycles, energy −845.2802 eV, root mean square force 1.148 eV/Å.

```
 spin component 1
 k-point     2 :       0.0000    0.0000    0.3333
  band No.  band energies     occupation
    241       4.6721      1.00000
    242       4.6947      1.00000
    243       4.8626      1.00000
    244       4.9970      1.00000
    245       5.0557      1.00000
    246       5.1387      1.00000
    247       6.5978      0.00000
    248       6.7042      0.00000
    249       6.7865      0.00000
    250       6.8671      0.00000
    251       7.0152      0.00000
    252       7.1825      0.00000
 spin component 2
 k-point     3 :       0.0000    0.0000    0.0000
  band No.  band energies     occupation
    241       4.6564      1.00000
    242       4.7052      1.00000
    243       4.7926      1.00000
    244       4.8592      1.00000
    245       4.8649      1.00000
    246       4.9983      1.00000
    247       6.5221      0.00000
    248       6.6915      0.00000
    249       6.8228      0.00000
    250       6.8603      0.00000
    251       7.0239      0.00000
    252       7.4226      0.00000
```

Pattern 3, forward: 18 cycles, energy −844.8816 eV, root mean square force 1.213 eV/Å.

```
 spin component 1
 k-point     2 :       0.0000    0.0000    0.3333
  band No.  band energies     occupation
    241       4.5156      1.00000
    242       4.5824      1.00000
    243       4.6073      1.00000
    244       4.7333      1.00000
    245       4.7619      1.00000
    246       5.0083      1.00000
    247       6.3895      0.00000
    248       6.4444      0.00000
    249       6.5068      0.00000
    250       6.5428      0.00000
    251       6.7127      0.00000
    252       6.8731      0.00000
 spin component 2
 k-point     3 :       0.0000    0.0000    0.0000
  band No.  band energies     occupation
    241       4.4749      1.00000
    242       4.5028      1.00000
    243       4.5672      1.00000
    244       4.6169      1.00000
    245       4.6955      1.00000
    246       4.8781      1.00000
    247       6.2697      0.00000
    248       6.3335      0.00000
    249       6.3752      0.00000
    250       6.7641      0.00000
    251       6.8535      0.00000
    252       7.0726      0.00000
```

Pattern 3, reversed: 19 cycles, energy −845.1328 eV, root mean square force 1.115 eV/Å.

```
 spin component 1
 k-point     2 :       0.0000    0.0000    0.3333
  band No.  band energies     occupation
    241       4.6019      1.00000
    242       4.7393      1.00000
    243       4.8304      1.00000
    244       4.9130      1.00000
    245       4.9354      1.00000
    246       5.0708      1.00000
    247       6.5570      0.00000
    248       6.6047      0.00000
    249       6.8439      0.00000
    250       7.2137      0.00000
    251       7.2766      0.00000
    252       7.3441      0.00000
 spin component 2
 k-point     3 :       0.0000    0.0000    0.0000
  band No.  band energies     occupation
    241       4.5925      1.00000
    242       4.6770      1.00000
    243       4.8110      1.00000
    244       4.9030      1.00000
    245       4.9964      1.00000
    246       5.1028      1.00000
    247       6.3825      0.00000
    248       6.4769      0.00000
    249       6.7638      0.00000
    250       6.9721      0.00000
    251       7.0164      0.00000
    252       7.1853      0.00000
```

| Pattern | Separation, forward (eV) | Reversed (eV) | Their mean (eV) | Less that at rest (meV) | Valence edge's shift (meV) | Conduction edge's shift (meV) |
| --- | --- | --- | --- | --- | --- | --- |
| 1 | 1.0941 | 1.1915 | 1.1428 | −246.3 | +241.8 | −4.5 |
| 2 | 1.3094 | 1.3834 | 1.3464 | −42.7 | +149.5 | +106.8 |
| 3 | 1.2614 | 1.3117 | 1.2866 | −102.5 | +82.3 | −20.2 |

The mean shift of the gap is −130.5 meV, with a standard error of 60.4 meV over the 3 patterns.

### Wider groups of levels

Displacements also make the edge's levels repel those a little further out. That narrows the gap in the real crystal too, but a supercell holds only a few of those levels, and one that happens to lie close can push far too hard. In a flat band the outermost level is also just that of the site which the displacements favour most. The mean of a wider group, cut off at the widest spacing between 0.15 and 0.35 eV from the edge, has none of these effects among its own levels, real or not, though it keeps those with deeper ones, and may take in other bands that move differently. Its difference from the edge's own shift is counted as an error. In the main supercell the wide groups have 1 and 1 of the valence and conduction levels, whose means lie 1.3891 eV apart at rest.

| Supercell | T (K) | Pattern | Separation, forward (eV) | Reversed (eV) | Their mean less that at rest (meV) |
| --- | --- | --- | --- | --- | --- |
| Main | 0 | 1 | 1.3051 | 1.3052 | −84.0 |
| Main | 0 | 2 | 1.4248 | 1.3494 | −2.0 |
| Main | 0 | 3 | 1.3617 | 1.3553 | −30.6 |
| Main | 300 | 1 | 1.2279 | 1.2671 | −141.6 |
| Main | 300 | 2 | 1.3894 | 1.3614 | −13.7 |
| Main | 300 | 3 | 1.3345 | 1.3325 | −55.6 |
| Main | 600 | 1 | 1.0941 | 1.1915 | −246.3 |
| Main | 600 | 2 | 1.3094 | 1.3834 | −42.7 |
| Main | 600 | 3 | 1.2614 | 1.3117 | −102.5 |

### The amplitudes against DFT's forces

The displaced supercells also test the amplitudes. DFT's forces F do the work W = −F·u against the displacements u, which for harmonic motion is twice the energy E above rest. So 2E − W/2 is the quadratic part of DFT's energy, which should equal the potential's harmonic energy, and W/2 − E is the quartic part.

| T (K) | Pattern | Potential's harmonic energy (eV) | E, mean of the pair (eV) | W, mean of the pair (eV) | Quadratic part (eV) | Quartic part (eV) |
| --- | --- | --- | --- | --- | --- | --- |
| 0 | 1 | 1.774 | 2.053 | 4.127 | 2.042 | 0.011 |
| 0 | 2 | 1.774 | 1.981 | 3.999 | 1.963 | 0.019 |
| 0 | 3 | 1.774 | 2.048 | 4.130 | 2.031 | 0.017 |
| 300 | 1 | 2.818 | 3.343 | 6.854 | 3.259 | 0.084 |
| 300 | 2 | 2.818 | 3.203 | 6.541 | 3.136 | 0.068 |
| 300 | 3 | 2.818 | 3.338 | 6.827 | 3.262 | 0.076 |
| 600 | 1 | 4.860 | 5.922 | 12.439 | 5.625 | 0.297 |
| 600 | 2 | 4.860 | 5.643 | 11.725 | 5.423 | 0.220 |
| 600 | 3 | 4.860 | 5.876 | 12.268 | 5.618 | 0.258 |

The mean work over twice the potential's mean harmonic energy is r = 1.151 at 0 K, r = 1.196 at 300 K and r = 1.249 at 600 K. A ratio above 1, from either part, means that DFT's own amplitudes would be smaller. Their squares, and with them the shift, go as 1/√r at 0 K and nearer to 1/r when warm.

### Polar waves longer than the supercell

A periodic supercell holds no wave longer than itself, and so misses the long-range field of those longitudinal optical phonons, which binds a free electron and a free hole. That part is added by Fröhlich's model, to lowest order, over a sphere of wave vectors with the volume of the supercell's zone. Its radius is q = (6π²/741)^(1/3) = 0.4307 Å⁻¹. A phonon of energy ħω and strength s moves an edge of mass m into the gap by s (e²k/π) [(n + 1) arctan(q/k) + (n/2) ln|(q − k)/(q + k)|], where k = √(2mω/ħ), n is its Bose occupation and e² = 14.400 eV Å. The second term, for absorption, works against the first, so this part need not grow on warming. Its singularity at q = k is rounded off over a tenth of k.

The phonons and strengths are the poles of the inverse of the direction-averaged permittivity, from this structure's Born charges, modes at Γ and electronic permittivity, ε∞ = 6.427. Those three are taken from the calculation of the permittivity and Born charges, by perturbation theory and finite displacements. The strengths add up to 0.1447, which is 1/ε∞ less the inverse of the static permittivity. The bands' curvatures are second differences of VASP's r²SCAN levels in the relaxed structure, at each edge and 0.05 Å⁻¹ to either side of it:

| Inverse mass (1/mₑ) | Along x | Along y | Along z |
| --- | --- | --- | --- |
| Holes | 0.525 | 0.210 | 0.136 |
| Electrons | 3.559 | 0.892 | 2.278 |

The masses are the inverses of these. The formula is averaged over 400 directions d, along each of which the inverse mass is the sum of d²/m over x, y and z. Those masses are from a run without a U that started from parallel spins, and the permittivity has its own calculation's spin order and U, so they need not be of the supercell's electronic state.

| Phonon (meV) | Strength s | Hole at 0 K (meV) | Electron at 0 K (meV) | Hole at 300 K (meV) | Electron at 300 K (meV) | Hole at 600 K (meV) | Electron at 600 K (meV) |
| --- | --- | --- | --- | --- | --- | --- | --- |
| 8.01 | 0.0003 | 0.2 | 0.1 | 0.5 | 0.2 | 1.0 | 0.4 |
| 17.97 | 0.0002 | 0.1 | 0.1 | 0.2 | 0.1 | 0.3 | 0.2 |
| 24.03 | 0.0007 | 0.6 | 0.2 | 0.8 | 0.4 | 1.2 | 0.6 |
| 24.29 | 0.0001 | 0.1 | 0.1 | 0.2 | 0.1 | 0.3 | 0.1 |
| 32.41 | 0.0001 | 0.1 | 0.0 | 0.1 | 0.1 | 0.2 | 0.1 |
| 35.65 | 0.0001 | 0.1 | 0.1 | 0.1 | 0.1 | 0.2 | 0.1 |
| 36.37 | 0.0002 | 0.2 | 0.1 | 0.2 | 0.1 | 0.3 | 0.2 |
| 37.41 | 0.0003 | 0.3 | 0.1 | 0.4 | 0.2 | 0.5 | 0.3 |
| 38.05 | 0.0005 | 0.5 | 0.2 | 0.6 | 0.3 | 0.7 | 0.4 |
| 38.90 | 0.0003 | 0.4 | 0.2 | 0.4 | 0.2 | 0.5 | 0.3 |
| 39.17 | 0.0003 | 0.3 | 0.1 | 0.3 | 0.1 | 0.4 | 0.2 |
| 39.63 | 0.0001 | 0.2 | 0.1 | 0.2 | 0.1 | 0.2 | 0.1 |
| 40.90 | 0.0002 | 0.3 | 0.1 | 0.3 | 0.1 | 0.4 | 0.2 |
| 41.43 | 0.0001 | 0.1 | 0.1 | 0.2 | 0.1 | 0.2 | 0.1 |
| 44.76 | 0.0002 | 0.2 | 0.1 | 0.2 | 0.1 | 0.3 | 0.1 |
| 48.39 | 0.0003 | 0.4 | 0.2 | 0.4 | 0.2 | 0.5 | 0.3 |
| 50.00 | 0.0002 | 0.3 | 0.1 | 0.3 | 0.1 | 0.3 | 0.2 |
| 50.24 | 0.0002 | 0.3 | 0.1 | 0.3 | 0.1 | 0.3 | 0.2 |
| 53.09 | 0.0114 | 12.8 | 5.9 | 13.6 | 6.6 | 15.8 | 8.7 |
| 53.36 | 0.0021 | 2.4 | 1.1 | 2.6 | 1.2 | 3.0 | 1.6 |
| 53.72 | 0.0047 | 5.3 | 2.4 | 5.6 | 2.7 | 6.5 | 3.6 |
| 54.44 | 0.0008 | 0.9 | 0.4 | 0.9 | 0.4 | 1.1 | 0.6 |
| 54.77 | 0.0003 | 0.3 | 0.1 | 0.3 | 0.2 | 0.4 | 0.2 |
| 59.64 | 0.0002 | 0.3 | 0.1 | 0.3 | 0.1 | 0.3 | 0.2 |
| 63.69 | 0.0002 | 0.2 | 0.1 | 0.2 | 0.1 | 0.2 | 0.1 |
| 64.87 | 0.0002 | 0.2 | 0.1 | 0.2 | 0.1 | 0.2 | 0.1 |
| 96.99 | 0.0082 | 10.9 | 5.4 | 10.9 | 5.5 | 10.8 | 6.2 |
| 98.19 | 0.0026 | 3.5 | 1.8 | 3.5 | 1.8 | 3.5 | 2.0 |
| 99.86 | 0.0008 | 1.1 | 0.6 | 1.1 | 0.6 | 1.1 | 0.6 |
| 101.98 | 0.0949 | 128.1 | 64.6 | 127.8 | 65.6 | 126.0 | 72.8 |
| 103.79 | 0.0065 | 8.8 | 4.5 | 8.8 | 4.5 | 8.7 | 5.0 |
| 104.73 | 0.0030 | 4.0 | 2.0 | 4.0 | 2.1 | 4.0 | 2.3 |
| 105.38 | 0.0022 | 3.0 | 1.5 | 3.0 | 1.6 | 3.0 | 1.7 |
| 106.73 | 0.0010 | 1.4 | 0.7 | 1.4 | 0.7 | 1.4 | 0.8 |
| 107.70 | 0.0005 | 0.6 | 0.3 | 0.6 | 0.3 | 0.6 | 0.4 |
| 110.19 | 0.0003 | 0.4 | 0.2 | 0.4 | 0.2 | 0.4 | 0.2 |
| 111.61 | 0.0002 | 0.3 | 0.1 | 0.3 | 0.1 | 0.3 | 0.2 |
| 112.83 | 0.0001 | 0.1 | 0.1 | 0.1 | 0.1 | 0.1 | 0.1 |
| Sum | 0.1447 | 189.2 | 94.1 | 191.5 | 97.4 | 195.0 | 111.4 |

Both edges move into the gap, so its shift is minus their sum. A band isn't parabolic over the whole sphere, so the sum is repeated with every mass halved and doubled, and the larger change is its error bar.

| T (K) | Shift of the gap (meV) | With the masses halved | Doubled | Error bar |
| --- | --- | --- | --- | --- |
| 0 | −283.3 | −225.5 | −343.4 | 60.1 |
| 300 | −288.9 | −232.1 | −345.5 | 56.8 |
| 600 | −306.4 | −258.3 | −346.1 | 48.1 |

Fröhlich's coupling constant, the sum of s e²k/2ħω averaged over directions, is 3.52 for holes and 1.25 for electrons with these masses. The carriers' calculation uses its own bands' thermally averaged masses and one effective phonon, so its constants differ.

### Thermal expansion

The supercells keep the static lattice. In the calculation of compression and biaxial strain, VASP's relaxations under pressure changed this polymorph's gap by dE/d ln V = 0.15 eV. The calculation of thermal expansion and heat capacity works to first order in the phonons' Grüneisen tensors, in the structure search's learned potential, which isn't PET-MAD. It gave the volume's expansion coefficient, in 10⁻⁶/K, as 6.2 at 100 K, 12.5 at 200 K, 15.4 at 300 K, 16.9 at 400 K and 18.1 at 600 K. That is joined by straight lines from zero at 0 K and integrated. This leaves out the expansion by zero-point motion, and takes the cell to swell in the shape in which it shrinks under pressure.

| T (K) | ΔV/V | Shift of the gap (meV) |
| --- | --- | --- |
| 300 | 0.00264 | 0.15 eV × 0.00264 = +0.4 |
| 600 | 0.00775 | 0.15 eV × 0.00775 = +1.2 |

### Error bars and the sum

The sampling error is the standard error over the patterns. The error from the choice of levels is the difference from the wide groups' mean shifts, of −38.9 meV at 0 K, −70.3 meV at 300 K and −130.5 meV at 600 K. The error from the amplitudes is the shift times |1/√r − 1| at 0 K, and times |1/r − 1| above.

| T (K) | Sampling (meV) | Choice of levels (meV) | Supercell's size, by the wider groups (meV) | Amplitudes (meV) | In quadrature (meV) | DFT's restoring work over the harmonic one |
| --- | --- | --- | --- | --- | --- | --- |
| 0 | 24.0 | 0.0 | not tested | 2.6 | 24.2 | 1.15 |
| 300 | 37.6 | 0.0 | not tested | 11.5 | 39.4 | 1.20 |
| 600 | 60.4 | 0.0 | not tested | 26.1 | 65.8 | 1.25 |

The parts add up as follows, and their bars in quadrature.

| T (K) | In the supercell (meV) | By longer polar waves (meV) | By expansion (meV) | In all (meV) |
| --- | --- | --- | --- | --- |
| 0 | −39 ± 24 | −283 ± 60 | 0 | −322 ± 65 |
| 300 | −70 ± 39 | −289 ± 57 | 0 | −359 ± 69 |
| 600 | −131 ± 66 | −306 ± 48 | +1 | −436 ± 82 |

Between 300 and 600 K the slope is (−436 − (−359))/300 = −0.257 meV/K. The patterns' own slopes in the supercell are −0.349, −0.097 and −0.157 meV/K, with a standard error of 0.076. The errors from the levels, the size and the amplitudes change between those temperatures by 0.000, 0.000 and 0.048 meV/K, and all four in quadrature give ±0.090 meV/K.

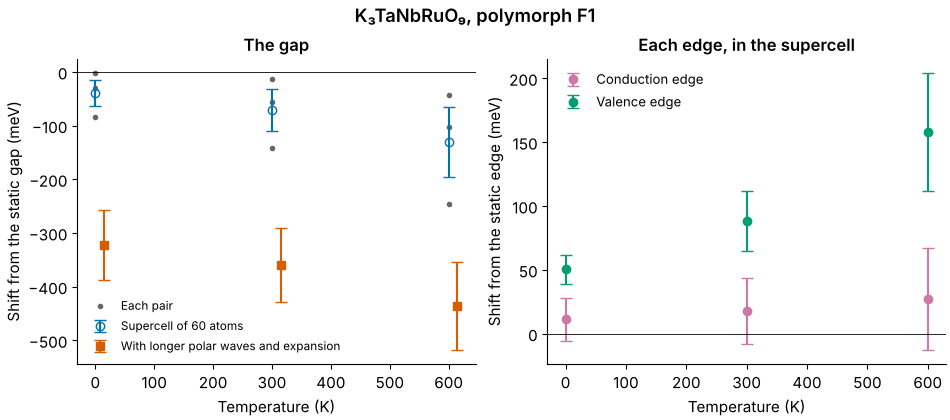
The gap's shift from its value with the atoms at rest, with its error bars (left), and each edge's shift in the main supercell, with its standard error (right). Points of one temperature are set a little apart.

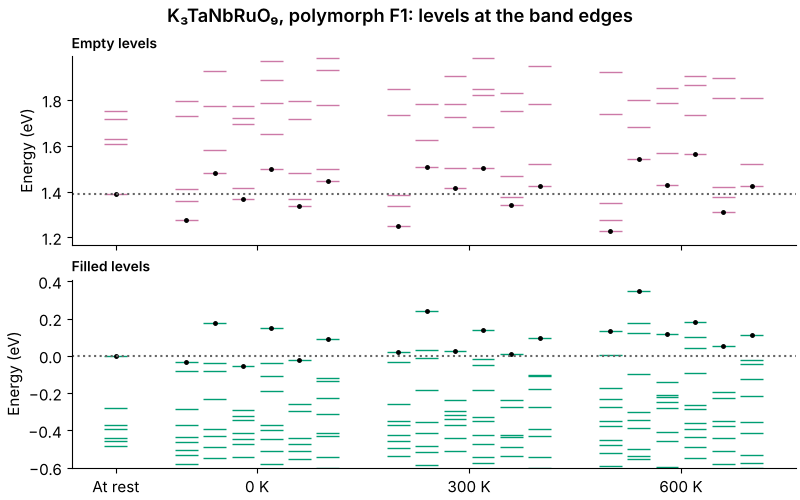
The levels at each band edge's wave vector in the main supercell, at rest and in each displaced arrangement that is used, measured from the highest filled level at rest. Black dots are the means that stand for the edges, and the dotted lines are those at rest.

### Limits

No bar covers the functional's error in the coupling, or the error of the expansion's part. Self-trapping, spin disorder and spin–orbit coupling are left out. Each edge is followed at one wave vector and in one spin, and another may pass it.

The phonons are those of the potential's own structure, whose atoms lie up to 0.10 Å from DFT's.

Fröhlich's coupling constant is 3.5 for holes, from the masses at the very edges and summed over all polar phonons (thermally averaged masses and one effective phonon, as used for mobility, give other values). The longer polar waves are taken only to lowest order, which no bar covers.

The longer polar waves' part is for a free electron and a free hole, and would be smaller for a bound pair. Its bar is from halving and doubling the masses. They come from a run without a U that started from parallel spins, so this state's own may lie outside that range.

The expansion by zero-point motion is left out.

### Wall time and hardware

Phonons by finite displacements in PET-MAD, supercells of 60 atoms: 117 s of wall time on 16 virtual x86-64 CPUs (AMD EPYC), loading included
VASP, r²SCAN+rVV10+U with spin, self-consistent supercell of 60 atoms: a median of 7 min of wall time each (3 to 128 over 19 runs, to the nearest minute), on 60 virtual x86-64 CPUs of shared hosts
VASP, r²SCAN+rVV10+U with spin, the cell of 60 atoms on a 3×3×3 mesh: 35 min of wall time on 60 virtual x86-64 CPUs
